# The vibrations under pressure: TbNd2Zr3, polymorph F1 (part 2 of 2)

Calculated with our DFT code (r²SCAN+rVV10).

TbNd2Zr3 is treated as an alloy, with no charges.

## The squeezed cell

```
Tb1 moved by -0.01500 0.00000 0.00000
Zr1 0.00165 0.00043 0.00000
Zr2 -0.00243 0.00022 0.00000
Zr3 -0.01920 -0.00724 0.00000
Zr4 0.00047 -0.00042 0.00000
Zr5 0.00016 -0.00043 0.00000
Zr6 -0.01988 -0.00686 0.00000
Zr7 -0.00021 -0.00088 0.00000
Zr8 0.00166 0.00091 0.00000
Zr9 -0.01657 0.00205 0.00000
Zr10 0.00072 -0.00014 0.00000
Zr11 -0.00035 0.00063 0.00000
Zr12 0.00359 0.00272 0.00000
Nd1 0.00395 0.00166 0.00000
Nd2 -0.00924 -0.00120 0.00000
Nd3 0.00049 0.00271 0.00000
Nd4 -0.00057 -0.00022 0.00000
Nd5 -0.00403 -0.00198 0.00000
Nd6 -0.01549 -0.00078 0.00000
Nd7 0.00015 -0.00214 0.00000
Nd8 0.00158 -0.00016 0.00000
Tb1 0.07616 0.01046 0.00000
Tb2 0.00034 -0.00082 0.00000
Tb3 -0.00337 0.00058 0.00000
Tb4 0.00041 0.00089 0.00000

Tb1 moved by 0.01500 0.00000 0.00000
Zr1 0.00153 -0.00004 0.00000
Zr2 -0.00081 -0.00057 0.00000
Zr3 0.01957 0.00824 0.00000
Zr4 0.00184 -0.00009 0.00000
Zr5 -0.00072 -0.00053 0.00000
Zr6 0.01653 0.00729 0.00000
Zr7 0.00338 0.00049 0.00000
Zr8 -0.00489 -0.00049 0.00000
Zr9 0.01693 -0.00325 0.00000
Zr10 0.00157 0.00064 0.00000
Zr11 -0.00020 0.00034 0.00000
Zr12 -0.00569 -0.00323 0.00000
Nd1 -0.00419 0.00224 0.00000
Nd2 0.00786 0.00152 0.00000
Nd3 -0.00029 0.00119 0.00000
Nd4 0.00203 -0.00001 0.00000
Nd5 0.00388 -0.00191 0.00000
Nd6 0.01406 0.00047 0.00000
Nd7 0.00004 -0.00176 0.00000
Nd8 -0.00014 0.00039 0.00000
Tb1 -0.07538 -0.01166 0.00000
Tb2 0.00013 -0.00054 0.00000
Tb3 0.00288 0.00081 0.00000
Tb4 0.00006 0.00048 0.00000
```

## The stretched cell

Its vectors, as rows in Å, are:

```
  0.0000    0.0000   -5.2012
  0.0000   -5.5140    0.0000
-24.2488    0.0000    0.0000
```

It returned this stress in GPa, positive in tension:

```
0.5762  0.0000  0.0000
0.0000  0.5606  0.0000
0.0000  0.0000  0.5689
```

So its pressure is -0.5682 GPa from the relaxed cell's -0.0004, at a volume +1.20% from it. The largest force left on an atom is 2.1 meV/Å. Its displaced cells returned these forces in eV/Å, with the shifts in Å:

```
at rest
Zr1 -0.00123 0.00010 0.00000
Zr2 0.00123 -0.00010 0.00000
Zr3 -0.00097 -0.00168 0.00000
Zr4 -0.00108 0.00107 0.00000
Zr5 0.00097 0.00168 0.00000
Zr6 0.00108 -0.00107 0.00000
Zr7 -0.00123 -0.00010 0.00000
Zr8 0.00123 0.00010 0.00000
Zr9 -0.00097 0.00168 0.00000
Zr10 -0.00108 -0.00107 0.00000
Zr11 0.00097 -0.00168 0.00000
Zr12 0.00108 0.00107 0.00000
Nd1 -0.00017 -0.00209 0.00000
Nd2 0.00104 0.00076 0.00000
Nd3 0.00017 -0.00209 0.00000
Nd4 -0.00104 -0.00076 0.00000
Nd5 -0.00017 0.00209 0.00000
Nd6 0.00104 -0.00076 0.00000
Nd7 0.00017 0.00209 0.00000
Nd8 -0.00104 0.00076 0.00000
Tb1 -0.00117 0.00046 0.00000
Tb2 0.00117 0.00046 0.00000
Tb3 -0.00117 -0.00046 0.00000
Tb4 0.00117 -0.00046 0.00000

Zr1 moved by 0.00000 -0.01091 -0.01029
Zr1 -0.00226 0.07791 0.05279
Zr2 -0.00584 -0.00276 -0.02006
Zr3 -0.00118 -0.00259 0.00019
Zr4 0.00776 -0.02772 -0.00399
Zr5 0.00070 0.00444 0.00720
Zr6 0.00268 0.00094 0.00500
Zr7 -0.00030 -0.01436 -0.01034
Zr8 -0.00773 -0.02698 -0.00368
Zr9 -0.00108 0.00188 -0.00138
Zr10 0.00494 -0.00211 -0.01924
Zr11 -0.00317 -0.00618 -0.00405
Zr12 0.00509 -0.00262 -0.00188
Nd1 -0.00018 -0.00213 0.00003
Nd2 0.00117 0.00093 0.00007
Nd3 0.00039 -0.00206 0.00014
Nd4 -0.00128 -0.00084 0.00012
Nd5 -0.00029 0.00220 -0.00004
Nd6 0.00096 -0.00086 0.00002
Nd7 0.00002 0.00199 -0.00013
Nd8 -0.00096 0.00090 0.00022
Tb1 -0.00100 0.00067 -0.00006
Tb2 0.00075 0.00019 0.00011
Tb3 -0.00068 -0.00065 -0.00021
Tb4 0.00148 -0.00020 -0.00083

Zr1 moved by 0.00000 0.01091 0.01029
Zr1 -0.00031 -0.07768 -0.05275
Zr2 0.00932 0.00319 0.02066
Zr3 -0.00082 -0.00077 -0.00020
Zr4 -0.01031 0.02994 0.00399
Zr5 0.00128 -0.00112 -0.00704
Zr6 -0.00058 -0.00310 -0.00495
Zr7 -0.00218 0.01296 0.00895
Zr8 0.01065 0.02721 0.00368
Zr9 -0.00090 0.00134 0.00136
Zr10 -0.00804 0.00053 0.01988
Zr11 0.00525 0.00286 0.00397
Zr12 -0.00303 0.00481 0.00191
Nd1 -0.00015 -0.00206 -0.00004
Nd2 0.00093 0.00058 -0.00008
Nd3 -0.00005 -0.00210 -0.00014
Nd4 -0.00077 -0.00068 -0.00012
Nd5 -0.00006 0.00198 0.00005
Nd6 0.00110 -0.00065 0.00000
Nd7 0.00032 0.00218 0.00013
Nd8 -0.00112 0.00059 -0.00022
Tb1 -0.00136 0.00027 0.00004
Tb2 0.00165 0.00069 -0.00013
Tb3 -0.00173 -0.00027 0.00022
Tb4 0.00092 -0.00070 0.00082

Zr1 moved by -0.01500 0.00000 0.00000
Zr1 0.09796 -0.00118 0.00000
Zr2 -0.01718 -0.01050 0.00000
Zr3 -0.00274 -0.00176 0.00000
Zr4 -0.01792 -0.00667 0.00000
Zr5 0.00765 0.00278 0.00000
Zr6 0.00447 -0.00007 0.00000
Zr7 0.00784 -0.00136 0.00000
Zr8 -0.01541 0.01270 0.00000
Zr9 -0.00060 0.00139 0.00000
Zr10 -0.01901 0.00865 0.00000
Zr11 -0.02783 0.00427 0.00000
Zr12 -0.01699 -0.00560 0.00000
Nd1 -0.00033 -0.00216 0.00000
Nd2 0.00100 0.00081 0.00000
Nd3 0.00012 -0.00194 0.00000
Nd4 -0.00160 -0.00093 0.00000
Nd5 0.00012 0.00194 0.00000
Nd6 0.00094 -0.00059 0.00000
Nd7 -0.00004 0.00205 0.00000
Nd8 -0.00083 0.00077 0.00000
Tb1 -0.00118 0.00006 0.00000
Tb2 0.00430 -0.00158 0.00000
Tb3 -0.00305 -0.00020 0.00000
Tb4 0.00032 -0.00088 0.00000

Zr1 moved by 0.01500 0.00000 0.00000
Zr1 -0.10043 0.00149 0.00000
Zr2 0.01997 0.01034 0.00000
Zr3 0.00090 -0.00160 0.00000
Zr4 0.01568 0.00868 0.00000
Zr5 -0.00551 0.00054 0.00000
Zr6 -0.00246 -0.00204 0.00000
Zr7 -0.01037 0.00123 0.00000
Zr8 0.01803 -0.01256 0.00000
Zr9 -0.00129 0.00191 0.00000
Zr10 0.01659 -0.01067 0.00000
Zr11 0.02851 -0.00758 0.00000
Zr12 0.02009 0.00764 0.00000
Nd1 -0.00001 -0.00201 0.00000
Nd2 0.00107 0.00070 0.00000
Nd3 0.00021 -0.00222 0.00000
Nd4 -0.00045 -0.00057 0.00000
Nd5 -0.00048 0.00223 0.00000
Nd6 0.00114 -0.00090 0.00000
Nd7 0.00038 0.00212 0.00000
Nd8 -0.00122 0.00073 0.00000
Tb1 -0.00117 0.00080 0.00000
Tb2 -0.00195 0.00250 0.00000
Tb3 0.00074 -0.00071 0.00000
Tb4 0.00199 -0.00004 0.00000

Zr3 moved by 0.00000 -0.01091 -0.01029
Zr1 -0.00123 -0.00083 0.00019
Zr2 0.00206 0.00271 0.00714
Zr3 -0.00464 0.07633 0.04554
Zr4 -0.00056 0.00076 0.00083
Zr5 0.00100 0.00176 0.00152
Zr6 0.00340 -0.00335 -0.02046
Zr7 -0.00104 0.00014 -0.00137
Zr8 -0.00312 -0.00440 -0.00405
Zr9 0.00223 -0.01549 0.00181
Zr10 -0.00108 -0.00051 -0.00142
Zr11 0.00067 -0.00225 -0.00102
Zr12 0.00758 -0.03350 -0.00528
Nd1 -0.00088 -0.00214 0.00045
Nd2 0.00070 0.00003 0.00125
Nd3 0.00017 -0.00191 0.00001
Nd4 -0.00089 -0.00047 -0.00005
Nd5 0.00005 0.00258 -0.00050
Nd6 0.00266 -0.00157 -0.00042
Nd7 0.00022 0.00181 -0.00006
Nd8 -0.00116 0.00063 0.00007
Tb1 -0.00603 -0.00298 -0.02194
Tb2 0.00110 0.00051 -0.00028
Tb3 -0.00242 -0.01734 -0.00201
Tb4 0.00120 -0.00051 0.00004

Zr3 moved by 0.00000 0.01091 0.01029
Zr1 -0.00111 0.00099 -0.00020
Zr2 0.00042 -0.00284 -0.00709
Zr3 0.00311 -0.07905 -0.04517
Zr4 -0.00153 0.00136 -0.00084
Zr5 0.00093 0.00161 -0.00155
Zr6 -0.00207 0.00166 0.02135
Zr7 -0.00143 -0.00040 0.00137
Zr8 0.00549 0.00465 0.00396
Zr9 -0.00418 0.01790 -0.00325
Zr10 -0.00115 -0.00161 0.00143
Zr11 0.00130 -0.00112 0.00106
Zr12 -0.00617 0.03532 0.00522
Nd1 0.00052 -0.00200 -0.00045
Nd2 0.00122 0.00143 -0.00132
Nd3 0.00017 -0.00228 -0.00001
Nd4 -0.00118 -0.00104 0.00005
Nd5 -0.00037 0.00157 0.00049
Nd6 -0.00054 0.00004 0.00044
Nd7 0.00014 0.00237 0.00006
Nd8 -0.00092 0.00088 -0.00008
Tb1 0.00458 0.00411 0.02230
Tb2 0.00125 0.00046 0.00029
Tb3 0.00036 0.01644 0.00197
Tb4 0.00117 -0.00044 -0.00004

Zr3 moved by -0.01500 0.00000 0.00000
Zr1 -0.00315 -0.00013 0.00000
Zr2 0.00797 -0.00045 0.00000
Zr3 0.09665 -0.00696 0.00000
Zr4 -0.00440 0.00121 0.00000
Zr5 0.00190 0.00174 0.00000
Zr6 -0.01727 0.00683 0.00000
Zr7 -0.00099 -0.00001 0.00000
Zr8 -0.02766 0.00587 0.00000
Zr9 -0.00531 -0.00274 0.00000
Zr10 -0.00207 -0.00116 0.00000
Zr11 0.00092 -0.00125 0.00000
Zr12 -0.01270 -0.00838 0.00000
Nd1 -0.00037 -0.00123 0.00000
Nd2 -0.00134 -0.00175 0.00000
Nd3 -0.00014 -0.00240 0.00000
Nd4 -0.00137 -0.00072 0.00000
Nd5 -0.00005 0.00222 0.00000
Nd6 0.00471 -0.00145 0.00000
Nd7 0.00031 0.00185 0.00000
Nd8 -0.00073 0.00071 0.00000
Tb1 -0.02016 -0.00362 0.00000
Tb2 0.00117 0.00015 0.00000
Tb3 -0.01755 0.01206 0.00000
Tb4 0.00164 -0.00039 0.00000

Zr3 moved by 0.01500 0.00000 0.00000
Zr1 0.00050 0.00036 0.00000
Zr2 -0.00518 0.00036 0.00000
Zr3 -0.09680 0.00368 0.00000
Zr4 0.00210 0.00094 0.00000
Zr5 0.00015 0.00163 0.00000
Zr6 0.01968 -0.00900 0.00000
Zr7 -0.00168 -0.00027 0.00000
Zr8 0.02867 -0.00570 0.00000
Zr9 0.00308 0.00605 0.00000
Zr10 -0.00024 -0.00100 0.00000
Zr11 0.00114 -0.00212 0.00000
Zr12 0.01490 0.01093 0.00000
Nd1 0.00004 -0.00294 0.00000
Nd2 0.00325 0.00329 0.00000
Nd3 0.00045 -0.00176 0.00000
Nd4 -0.00069 -0.00080 0.00000
Nd5 -0.00024 0.00193 0.00000
Nd6 -0.00271 -0.00002 0.00000
Nd7 0.00004 0.00233 0.00000
Nd8 -0.00134 0.00080 0.00000
Tb1 0.01768 0.00454 0.00000
Tb2 0.00123 0.00078 0.00000
Tb3 0.01525 -0.01345 0.00000
Tb4 0.00072 -0.00057 0.00000

Zr4 moved by 0.00000 -0.01091 -0.01029
Zr1 -0.00656 -0.02879 -0.00397
Zr2 0.00195 0.00191 0.00501
Zr3 -0.00090 -0.00198 0.00083
Zr4 0.00075 0.08395 0.06180
Zr5 0.00629 -0.00055 -0.02048
Zr6 -0.00065 -0.00190 -0.00059
Zr7 -0.00782 -0.00116 -0.01924
Zr8 0.00604 -0.00359 -0.00189
Zr9 -0.00091 0.00224 -0.00143
Zr10 -0.00075 -0.01563 -0.01655
Zr11 0.00777 -0.03601 -0.00521
Zr12 0.00098 0.00063 -0.00019
Nd1 -0.00021 -0.00216 0.00009
Nd2 0.00113 0.00092 0.00010
Nd3 0.00000 -0.00209 0.00042
Nd4 -0.00052 0.00001 -0.00153
Nd5 -0.00029 0.00213 -0.00013
Nd6 0.00120 -0.00094 -0.00012
Nd7 0.00008 0.00184 -0.00034
Nd8 -0.00069 0.00096 0.00092
Tb1 -0.00127 0.00051 0.00010
Tb2 -0.00086 0.00125 0.00212
Tb3 -0.00093 -0.00050 0.00014
Tb4 -0.00382 -0.00105 0.00012

Zr4 moved by 0.00000 0.01091 0.01029
Zr1 0.00460 0.02887 0.00401
Zr2 0.00052 -0.00214 -0.00494
Zr3 -0.00110 -0.00138 -0.00084
Zr4 -0.00293 -0.08155 -0.06188
Zr5 -0.00522 0.00446 0.02133
Zr6 0.00276 -0.00030 0.00057
Zr7 0.00624 0.00149 0.01988
Zr8 -0.00360 0.00383 0.00190
Zr9 -0.00103 0.00114 0.00142
Zr10 -0.00135 0.01231 0.01500
Zr11 -0.00627 0.03283 0.00528
Zr12 0.00113 0.00146 0.00021
Nd1 -0.00011 -0.00202 -0.00008
Nd2 0.00095 0.00059 -0.00010
Nd3 0.00036 -0.00207 -0.00041
Nd4 -0.00155 -0.00150 0.00151
Nd5 -0.00007 0.00206 0.00013
Nd6 0.00087 -0.00058 0.00012
Nd7 0.00025 0.00232 0.00033
Nd8 -0.00135 0.00054 -0.00092
Tb1 -0.00109 0.00042 -0.00010
Tb2 0.00329 -0.00044 -0.00207
Tb3 -0.00143 -0.00044 -0.00013
Tb4 0.00613 0.00011 -0.00020

Zr4 moved by -0.01500 0.00000 0.00000
Zr1 -0.01790 0.01246 0.00000
Zr2 0.00464 0.00212 0.00000
Zr3 -0.00423 -0.00103 0.00000
Zr4 0.08687 0.00379 0.00000
Zr5 -0.01726 0.00537 0.00000
Zr6 0.00319 -0.00343 0.00000
Zr7 -0.01893 -0.00903 0.00000
Zr8 -0.01675 -0.00549 0.00000
Zr9 -0.00187 0.00162 0.00000
Zr10 0.00705 -0.00149 0.00000
Zr11 -0.01267 -0.01106 0.00000
Zr12 0.00162 0.00118 0.00000
Nd1 -0.00004 -0.00199 0.00000
Nd2 0.00089 0.00088 0.00000
Nd3 0.00043 -0.00195 0.00000
Nd4 -0.00179 -0.00183 0.00000
Nd5 -0.00022 0.00180 0.00000
Nd6 0.00114 -0.00079 0.00000
Nd7 0.00002 0.00258 0.00000
Nd8 -0.00036 0.00070 0.00000
Tb1 -0.00188 0.00009 0.00000
Tb2 0.00560 0.00443 0.00000
Tb3 -0.00154 -0.00054 0.00000
Tb4 -0.01600 0.00159 0.00000

Zr4 moved by 0.01500 0.00000 0.00000
Zr1 0.01570 -0.01237 0.00000
Zr2 -0.00229 -0.00236 0.00000
Zr3 0.00227 -0.00236 0.00000
Zr4 -0.09045 -0.00127 0.00000
Zr5 0.01969 -0.00215 0.00000
Zr6 -0.00096 0.00127 0.00000
Zr7 0.01667 0.00881 0.00000
Zr8 0.02033 0.00569 0.00000
Zr9 -0.00004 0.00171 0.00000
Zr10 -0.00932 -0.00068 0.00000
Zr11 0.01492 0.00783 0.00000
Zr12 0.00066 0.00097 0.00000
Nd1 -0.00027 -0.00216 0.00000
Nd2 0.00118 0.00061 0.00000
Nd3 -0.00007 -0.00222 0.00000
Nd4 -0.00026 0.00029 0.00000
Nd5 -0.00015 0.00237 0.00000
Nd6 0.00092 -0.00072 0.00000
Nd7 0.00030 0.00157 0.00000
Nd8 -0.00171 0.00085 0.00000
Tb1 -0.00052 0.00083 0.00000
Tb2 -0.00311 -0.00343 0.00000
Tb3 -0.00080 -0.00040 0.00000
Tb4 0.01731 -0.00269 0.00000

Nd1 moved by 0.00000 -0.01091 -0.01029
Zr1 -0.00128 0.00006 0.00004
Zr2 0.00120 -0.00020 -0.00014
Zr3 -0.00034 -0.00176 0.00044
Zr4 -0.00101 0.00100 0.00008
Zr5 0.00080 0.00140 -0.00006
Zr6 0.00145 -0.00130 -0.00032
Zr7 -0.00112 0.00001 -0.00005
Zr8 0.00112 0.00013 0.00014
Zr9 -0.00106 0.00217 -0.00050
Zr10 -0.00087 -0.00102 -0.00013
Zr11 0.00119 -0.00149 0.00001
Zr12 0.00099 0.00105 0.00041
Nd1 0.00028 0.02580 0.02922
Nd2 0.00023 -0.00566 -0.00567
Nd3 0.00004 -0.00635 -0.00597
Nd4 -0.00060 -0.00080 -0.00063
Nd5 -0.00033 -0.00589 -0.00536
Nd6 0.00127 -0.00624 -0.00821
Nd7 -0.00009 -0.00250 -0.00577
Nd8 -0.00095 0.00132 0.00162
Tb1 -0.00138 0.00117 0.00084
Tb2 0.00062 0.00081 0.00009
Tb3 -0.00114 -0.00106 -0.00034
Tb4 0.00099 -0.00064 0.00026

Nd1 moved by 0.00000 0.01091 0.01029
Zr1 -0.00117 0.00013 -0.00003
Zr2 0.00125 -0.00001 0.00013
Zr3 -0.00158 -0.00161 -0.00046
Zr4 -0.00114 0.00113 -0.00009
Zr5 0.00114 0.00196 0.00006
Zr6 0.00071 -0.00082 0.00035
Zr7 -0.00133 -0.00021 0.00004
Zr8 0.00132 0.00008 -0.00014
Zr9 -0.00085 0.00117 0.00050
Zr10 -0.00129 -0.00110 0.00013
Zr11 0.00073 -0.00185 -0.00001
Zr12 0.00119 0.00107 -0.00042
Nd1 -0.00047 -0.02988 -0.02907
Nd2 0.00174 0.00706 0.00578
Nd3 0.00022 0.00218 0.00597
Nd4 -0.00139 -0.00071 0.00063
Nd5 0.00004 0.00999 0.00525
Nd6 0.00073 0.00482 0.00810
Nd7 0.00037 0.00664 0.00576
Nd8 -0.00110 0.00020 -0.00162
Tb1 -0.00095 -0.00026 -0.00084
Tb2 0.00170 0.00012 -0.00008
Tb3 -0.00122 0.00018 0.00033
Tb4 0.00134 -0.00029 -0.00027

Nd1 moved by -0.01500 0.00000 0.00000
Zr1 -0.00140 0.00008 0.00000
Zr2 0.00101 -0.00031 0.00000
Zr3 -0.00117 -0.00264 0.00000
Zr4 -0.00097 0.00099 0.00000
Zr5 0.00109 0.00173 0.00000
Zr6 0.00094 -0.00118 0.00000
Zr7 -0.00093 0.00006 0.00000
Zr8 0.00119 -0.00020 0.00000
Zr9 -0.00088 0.00136 0.00000
Zr10 -0.00111 -0.00090 0.00000
Zr11 0.00067 -0.00168 0.00000
Zr12 0.00133 0.00130 0.00000
Nd1 0.04371 -0.00150 0.00000
Nd2 -0.01118 0.00018 0.00000
Nd3 -0.00723 -0.00196 0.00000
Nd4 -0.00558 -0.00078 0.00000
Nd5 -0.00214 0.00230 0.00000
Nd6 -0.01036 -0.00115 0.00000
Nd7 -0.00997 0.00176 0.00000
Nd8 0.00239 0.00073 0.00000
Tb1 0.00308 0.00035 0.00000
Tb2 0.00165 -0.00030 0.00000
Tb3 -0.00537 0.00176 0.00000
Tb4 0.00120 0.00000 0.00000

Nd1 moved by 0.01500 0.00000 0.00000
Zr1 -0.00107 0.00012 0.00000
Zr2 0.00144 0.00010 0.00000
Zr3 -0.00076 -0.00073 0.00000
Zr4 -0.00120 0.00113 0.00000
Zr5 0.00082 0.00163 0.00000
Zr6 0.00122 -0.00094 0.00000
Zr7 -0.00153 -0.00027 0.00000
Zr8 0.00127 0.00041 0.00000
Zr9 -0.00106 0.00197 0.00000
Zr10 -0.00103 -0.00121 0.00000
Zr11 0.00126 -0.00169 0.00000
Zr12 0.00084 0.00081 0.00000
Nd1 -0.04384 -0.00253 0.00000
Nd2 0.01273 0.00129 0.00000
Nd3 0.00763 -0.00221 0.00000
Nd4 0.00359 -0.00074 0.00000
Nd5 0.00200 0.00179 0.00000
Nd6 0.01222 -0.00036 0.00000
Nd7 0.01031 0.00239 0.00000
Nd8 -0.00441 0.00077 0.00000
Tb1 -0.00534 0.00058 0.00000
Tb2 0.00069 0.00126 0.00000
Tb3 0.00307 -0.00265 0.00000
Tb4 0.00116 -0.00093 0.00000

Nd2 moved by 0.00000 -0.01091 -0.01029
Zr1 -0.00119 0.00028 0.00008
Zr2 0.00109 -0.00018 0.00012
Zr3 -0.00277 -0.00236 0.00128
Zr4 -0.00099 0.00123 0.00010
Zr5 0.00100 0.00197 -0.00005
Zr6 0.00031 -0.00031 -0.00152
Zr7 -0.00134 -0.00021 0.00001
Zr8 0.00121 0.00026 0.00023
Zr9 -0.00046 0.00082 -0.00042
Zr10 -0.00106 -0.00124 -0.00012
Zr11 0.00101 -0.00180 0.00008
Zr12 0.00114 0.00128 0.00091
Nd1 -0.00052 -0.00839 -0.00576
Nd2 0.00340 0.02917 0.02975
Nd3 0.00015 -0.00151 0.00163
Nd4 -0.00113 -0.00103 -0.00038
Nd5 0.00016 -0.00349 -0.00812
Nd6 0.00092 -0.01015 -0.00724
Nd7 0.00016 0.00201 -0.00064
Nd8 -0.00124 0.00052 0.00045
Tb1 -0.00170 -0.00622 -0.00169
Tb2 0.00132 0.00062 -0.00007
Tb3 -0.00056 -0.00075 -0.00861
Tb4 0.00108 -0.00052 -0.00001

Nd2 moved by 0.00000 0.01091 0.01029
Zr1 -0.00127 -0.00007 -0.00008
Zr2 0.00135 -0.00002 -0.00012
Zr3 0.00089 -0.00097 -0.00128
Zr4 -0.00118 0.00090 -0.00010
Zr5 0.00094 0.00140 0.00005
Zr6 0.00186 -0.00181 0.00152
Zr7 -0.00111 0.00000 -0.00001
Zr8 0.00124 -0.00006 -0.00022
Zr9 -0.00150 0.00243 0.00044
Zr10 -0.00111 -0.00088 0.00012
Zr11 0.00093 -0.00155 -0.00007
Zr12 0.00103 0.00086 -0.00093
Nd1 0.00029 0.00434 0.00569
Nd2 -0.00145 -0.02775 -0.02974
Nd3 0.00013 -0.00263 -0.00161
Nd4 -0.00091 -0.00044 0.00037
Nd5 -0.00041 0.00758 0.00819
Nd6 0.00108 0.00869 0.00733
Nd7 0.00019 0.00210 0.00062
Nd8 -0.00082 0.00096 -0.00044
Tb1 -0.00064 0.00712 0.00163
Tb2 0.00102 0.00031 0.00008
Tb3 -0.00181 -0.00009 0.00859
Tb4 0.00125 -0.00041 0.00000

Nd2 moved by -0.01500 0.00000 0.00000
Zr1 -0.00126 0.00027 0.00000
Zr2 0.00064 -0.00045 0.00000
Zr3 -0.00323 -0.00203 0.00000
Zr4 -0.00123 0.00120 0.00000
Zr5 0.00064 0.00188 0.00000
Zr6 0.00031 -0.00037 0.00000
Zr7 -0.00133 -0.00001 0.00000
Zr8 0.00142 0.00000 0.00000
Zr9 0.00272 -0.00055 0.00000
Zr10 -0.00098 -0.00129 0.00000
Zr11 0.00127 -0.00152 0.00000
Zr12 0.00175 0.00061 0.00000
Nd1 -0.01188 -0.00309 0.00000
Nd2 0.04504 0.00405 0.00000
Nd3 0.00349 -0.00219 0.00000
Nd4 -0.00010 -0.00090 0.00000
Nd5 -0.01136 0.00170 0.00000
Nd6 0.00129 -0.00062 0.00000
Nd7 -0.00445 0.00263 0.00000
Nd8 -0.00104 0.00103 0.00000
Tb1 -0.00855 0.00437 0.00000
Tb2 0.00208 0.00051 0.00000
Tb3 -0.01514 -0.00421 0.00000
Tb4 -0.00012 -0.00101 0.00000

Nd2 moved by 0.01500 0.00000 0.00000
Zr1 -0.00119 -0.00006 0.00000
Zr2 0.00179 0.00026 0.00000
Zr3 0.00135 -0.00133 0.00000
Zr4 -0.00094 0.00094 0.00000
Zr5 0.00132 0.00148 0.00000
Zr6 0.00184 -0.00177 0.00000
Zr7 -0.00112 -0.00020 0.00000
Zr8 0.00103 0.00021 0.00000
Zr9 -0.00469 0.00385 0.00000
Zr10 -0.00119 -0.00083 0.00000
Zr11 0.00067 -0.00184 0.00000
Zr12 0.00040 0.00152 0.00000
Nd1 0.01202 -0.00101 0.00000
Nd2 -0.04323 -0.00262 0.00000
Nd3 -0.00330 -0.00198 0.00000
Nd4 -0.00193 -0.00060 0.00000
Nd5 0.01122 0.00244 0.00000
Nd6 0.00069 -0.00085 0.00000
Nd7 0.00471 0.00154 0.00000
Nd8 -0.00095 0.00045 0.00000
Tb1 0.00610 -0.00333 0.00000
Tb2 0.00025 0.00043 0.00000
Tb3 0.01270 0.00322 0.00000
Tb4 0.00244 0.00008 0.00000

Tb1 moved by 0.00000 -0.01091 -0.01029
Zr1 -0.00151 0.00030 -0.00005
Zr2 0.00093 0.00017 -0.00083
Zr3 -0.00407 -0.00521 -0.02233
Zr4 -0.00135 0.00111 0.00010
Zr5 0.00104 0.00165 0.00003
Zr6 0.00262 -0.00163 0.00021
Zr7 -0.00141 -0.00029 -0.00021
Zr8 0.00273 -0.00016 0.00012
Zr9 -0.01038 -0.01523 -0.00193
Zr10 -0.00103 -0.00110 0.00014
Zr11 0.00120 -0.00165 -0.00028
Zr12 -0.00179 0.00193 0.00205
Nd1 -0.00026 -0.00136 0.00084
Nd2 0.00382 -0.00588 -0.00167
Nd3 0.00072 -0.00173 0.00009
Nd4 -0.00142 -0.00081 -0.00001
Nd5 -0.00175 0.00146 -0.00034
Nd6 0.00370 -0.00110 -0.00857
Nd7 0.00049 0.00191 0.00027
Nd8 -0.00106 0.00091 -0.00008
Tb1 0.00719 0.03713 0.04479
Tb2 0.00128 0.00073 -0.00014
Tb3 -0.00100 -0.01035 -0.01261
Tb4 0.00132 -0.00080 0.00041

Tb1 moved by 0.00000 0.01091 0.01029
Zr1 -0.00096 -0.00010 0.00005
Zr2 0.00154 -0.00033 0.00082
Zr3 0.00187 0.00189 0.02191
Zr4 -0.00082 0.00102 -0.00010
Zr5 0.00091 0.00172 -0.00005
Zr6 -0.00050 -0.00047 -0.00011
Zr7 -0.00104 0.00009 0.00022
Zr8 -0.00024 0.00033 -0.00013
Zr9 0.00818 0.01854 0.00206
Zr10 -0.00113 -0.00103 -0.00013
Zr11 0.00074 -0.00170 0.00029
Zr12 0.00392 0.00024 -0.00213
Nd1 -0.00009 -0.00280 -0.00084
Nd2 -0.00177 0.00746 0.00166
Nd3 -0.00041 -0.00242 -0.00009
Nd4 -0.00063 -0.00070 0.00001
Nd5 0.00146 0.00270 0.00034
Nd6 -0.00170 -0.00044 0.00862
Nd7 -0.00018 0.00226 -0.00026
Nd8 -0.00100 0.00060 0.00008
Tb1 -0.00894 -0.03649 -0.04499
Tb2 0.00106 0.00020 0.00013
Tb3 -0.00128 0.00956 0.01305
Tb4 0.00102 -0.00013 -0.00040

Tb1 moved by -0.01500 0.00000 0.00000
Zr1 -0.00125 0.00035 0.00000
Zr2 0.00039 0.00030 0.00000
Zr3 -0.02000 -0.00897 0.00000
Zr4 -0.00177 0.00094 0.00000
Zr5 0.00143 0.00171 0.00000
Zr6 -0.01606 -0.00794 0.00000
Zr7 -0.00315 -0.00083 0.00000
Zr8 0.00435 0.00074 0.00000
Zr9 -0.01750 0.00347 0.00000
Zr10 -0.00147 -0.00141 0.00000
Zr11 0.00095 -0.00158 0.00000
Zr12 0.00556 0.00392 0.00000
Nd1 0.00403 -0.00238 0.00000
Nd2 -0.00626 0.00005 0.00000
Nd3 0.00064 -0.00134 0.00000
Nd4 -0.00230 -0.00087 0.00000
Nd5 -0.00435 0.00203 0.00000
Nd6 -0.01286 -0.00165 0.00000
Nd7 0.00017 0.00185 0.00000
Nd8 -0.00012 0.00055 0.00000
Tb1 0.07198 0.01165 0.00000
Tb2 0.00120 0.00032 0.00000
Tb3 -0.00497 -0.00066 0.00000
Tb4 0.00137 -0.00026 0.00000

Tb1 moved by 0.01500 0.00000 0.00000
Zr1 -0.00125 -0.00014 0.00000
Zr2 0.00206 -0.00048 0.00000
Zr3 0.01785 0.00562 0.00000
Zr4 -0.00041 0.00120 0.00000
Zr5 0.00051 0.00166 0.00000
Zr6 0.01725 0.00574 0.00000
Zr7 0.00064 0.00061 0.00000
Zr8 -0.00190 -0.00049 0.00000
Zr9 0.01532 -0.00035 0.00000
Zr10 -0.00073 -0.00072 0.00000
Zr11 0.00101 -0.00178 0.00000
Zr12 -0.00317 -0.00179 0.00000
Nd1 -0.00439 -0.00179 0.00000
Nd2 0.00840 0.00152 0.00000
Nd3 -0.00033 -0.00283 0.00000
Nd4 0.00026 -0.00064 0.00000
Nd5 0.00409 0.00215 0.00000
Nd6 0.01498 0.00007 0.00000
Nd7 0.00012 0.00233 0.00000
Nd8 -0.00195 0.00096 0.00000
Tb1 -0.07315 -0.01052 0.00000
Tb2 0.00115 0.00062 0.00000
Tb3 0.00262 -0.00028 0.00000
Tb4 0.00099 -0.00068 0.00000
```

## The modes' shifts

Each relaxed mode's eigenvector was applied to the two cells' dynamical matrices, which gives its frequency in each to first order and keeps the modes paired. The bulk modulus from the two cells is 1.1605/0.02400 = 48.4 GPa. For the highest mode the slope is (206.61 − 203.08)/1.1605 = 3.04 cm⁻¹ per GPa, and its Grüneisen parameter, the modulus times the slope over the frequency, is 48.4 × 3.04/204.9 = 0.72. An error bar is half the difference between the slopes from squeezing and from stretching, so it holds both the noise and the curvature.

| cm⁻¹ | Symmetry | Squeezed | Stretched | Slope (cm⁻¹ per GPa) | Grüneisen parameter | Kinetic energy and motion |
| --- | --- | --- | --- | --- | --- | --- |
| 26.08 | B2u | 26.40 | 25.73 | 0.58 ± 0.04 | 1.08 | Nd 59%, Zr 36% |
| 27.99 | B2g | 28.00 | 27.94 | 0.05 ± 0.04 | 0.08 | Tb 42%, Nd 35%, Zr 23% |
| 28.20 | B1u | 28.44 | 27.95 | 0.43 ± 0.03 | 0.73 | Nd 56%, Zr 41% |
| 30.72 | B1g | 30.92 | 30.51 | 0.35 ± 0.03 | 0.56 | Nd 45%, Tb 41% |
| 35.71 | B3u | 36.28 | 35.14 | 0.99 ± 0.02 | 1.34 | Nd 56%, Zr 37% |
| 44.38 | Ag | 45.03 | 43.72 | 1.13 ± 0.03 | 1.23 | Nd 60%, Tb 34% |
| 50.90 | B1g | 51.53 | 50.24 | 1.11 ± 0.06 | 1.06 | Nd 56%, Tb 26%, Zr 18% |
| 54.23 | B2g | 54.75 | 53.66 | 0.94 ± 0.06 | 0.84 | Nd 62%, Zr 29% |
| 56.60 | B1u | 56.72 | 56.45 | 0.23 ± 0.04 | 0.20 | Tb 41%, Zr 38%, Nd 21% |
| 57.23 | B2u | 57.56 | 56.87 | 0.59 ± 0.05 | 0.50 | Tb 51%, Zr 28%, Nd 21% |
| 64.83 | B2u | 66.00 | 63.71 | 1.97 ± 0.01 | 1.47 | Nd 89% |
| 66.14 | Au | 67.17 | 65.09 | 1.79 ± 0.05 | 1.31 | Zr 58%, Tb 31% |
| 67.55 | B3u | 67.33 | 67.70 | -0.32 ± 0.06 | -0.23 | Tb 52%, Nd 45% |
| 67.68 | B3g | 68.23 | 67.09 | 0.98 ± 0.06 | 0.70 | Tb 41%, Zr 38%, Nd 21% |
| 68.55 | Ag | 68.49 | 68.51 | -0.02 ± 0.09 | -0.01 | Tb 44%, Nd 30%, Zr 26% |
| 68.62 | B1g | 69.26 | 67.94 | 1.14 ± 0.07 | 0.80 | Nd 98% |
| 70.36 | B2u | 70.83 | 69.85 | 0.84 ± 0.06 | 0.58 | Nd 81% |
| 75.39 | B1g | 76.19 | 74.56 | 1.41 ± 0.06 | 0.90 | Nd 50%, Tb 38% |
| 75.95 | Ag | 76.88 | 75.02 | 1.60 ± 0.04 | 1.02 | Nd 51%, Tb 36% |
| 76.03 | B3g | 76.18 | 75.85 | 0.28 ± 0.04 | 0.18 | Nd 89% |
| 77.92 | Ag | 76.60 | 78.98 | -2.05 ± 0.18 | -1.27 | Nd 100% |
| 78.32 | B3u | 78.91 | 77.64 | 1.09 ± 0.09 | 0.68 | Nd 96% |
| 78.79 | B1u | 79.01 | 78.48 | 0.45 ± 0.10 | 0.28 | Nd 80% |
| 79.31 | Au | 78.68 | 79.75 | -0.92 ± 0.14 | -0.56 | Nd 98% |
| 79.51 | B2u | 79.93 | 79.02 | 0.78 ± 0.08 | 0.47 | Nd 68%, Zr 21% |
| 79.85 | B1g | 80.19 | 79.44 | 0.64 ± 0.08 | 0.39 | Zr 49%, Nd 35%, Tb 16% |
| 81.54 | B1g | 81.28 | 81.64 | -0.31 ± 0.14 | -0.18 | Nd 77% |
| 81.58 | B2g | 81.83 | 81.28 | 0.47 ± 0.05 | 0.28 | Zr 56%, Tb 30% |
| 82.30 | Au | 83.69 | 80.77 | 2.51 ± 0.18 | 1.48 | Nd 80%, Zr 19% |
| 84.47 | B3u | 86.12 | 82.82 | 2.85 ± 0.07 | 1.63 | Nd 83% |
| 87.10 | Ag | 88.34 | 85.81 | 2.18 ± 0.10 | 1.21 | Nd 63%, Tb 28% |
| 87.25 | B2u | 87.56 | 86.88 | 0.58 ± 0.07 | 0.32 | Nd 38%, Zr 33%, Tb 29% |
| 89.35 | B3g | 90.82 | 87.80 | 2.60 ± 0.12 | 1.41 | Nd 87% |
| 90.01 | B1g | 89.78 | 90.15 | -0.32 ± 0.08 | -0.17 | Zr 37%, Nd 36%, Tb 27% |
| 91.39 | B3u | 92.65 | 90.13 | 2.17 ± 0.05 | 1.15 | Tb 48%, Nd 45% |
| 92.13 | B2g | 91.76 | 92.28 | -0.45 ± 0.18 | -0.24 | Nd 89% |
| 92.65 | Ag | 93.13 | 92.14 | 0.86 ± 0.05 | 0.45 | Zr 72%, Nd 21% |
| 101.36 | B3u | 102.78 | 99.88 | 2.50 ± 0.10 | 1.19 | Tb 43%, Nd 35%, Zr 23% |
| 101.84 | Au | 102.97 | 100.66 | 1.99 ± 0.08 | 0.94 | Tb 53%, Zr 37% |
| 101.93 | B2u | 102.25 | 101.58 | 0.58 ± 0.04 | 0.27 | Zr 52%, Tb 44% |
| 103.05 | Ag | 105.01 | 101.00 | 3.45 ± 0.16 | 1.62 | Nd 75% |
| 104.17 | B1u | 104.60 | 103.70 | 0.77 ± 0.06 | 0.36 | Zr 75%, Tb 23% |
| 111.05 | B1g | 111.19 | 110.87 | 0.27 ± 0.05 | 0.12 | Zr 76%, Tb 23% |
| 116.16 | B3g | 117.53 | 114.75 | 2.40 ± 0.09 | 1.00 | Tb 51%, Zr 47% |
| 122.03 | B3u | 122.69 | 121.37 | 1.14 ± 0.04 | 0.45 | Zr 92% |
| 122.59 | B2u | 123.14 | 122.01 | 0.97 ± 0.05 | 0.38 | Zr 92% |
| 123.16 | Ag | 124.22 | 122.08 | 1.84 ± 0.06 | 0.72 | Zr 74%, Tb 26% |
| 129.10 | B1g | 130.10 | 128.09 | 1.73 ± 0.05 | 0.65 | Zr 84% |
| 129.44 | B2g | 130.43 | 128.42 | 1.74 ± 0.06 | 0.65 | Zr 89% |
| 136.86 | Au | 138.98 | 134.70 | 3.69 ± 0.10 | 1.30 | Zr 84%, Tb 16% |
| 140.63 | B2u | 141.26 | 139.98 | 1.10 ± 0.05 | 0.38 | Zr 93% |
| 145.91 | Ag | 146.83 | 144.97 | 1.60 ± 0.06 | 0.53 | Zr 92% |
| 148.77 | B3u | 149.84 | 147.68 | 1.86 ± 0.07 | 0.60 | Zr 97% |
| 154.55 | B3g | 156.97 | 152.12 | 4.18 ± 0.10 | 1.31 | Zr 98% |
| 154.81 | B1u | 156.34 | 153.27 | 2.65 ± 0.07 | 0.83 | Zr 95% |
| 156.16 | B1g | 157.01 | 155.29 | 1.48 ± 0.06 | 0.46 | Zr 97% |
| 157.00 | B3u | 157.73 | 156.25 | 1.27 ± 0.04 | 0.39 | Zr 93% |
| 161.94 | B2u | 162.14 | 161.71 | 0.37 ± 0.04 | 0.11 | Zr 99% |
| 162.17 | Ag | 163.06 | 161.25 | 1.55 ± 0.05 | 0.46 | Zr 100% |
| 163.23 | B3g | 166.49 | 159.98 | 5.61 ± 0.12 | 1.66 | Zr 100% |
| 164.03 | Au | 166.73 | 161.33 | 4.65 ± 0.09 | 1.37 | Zr 100% |
| 165.54 | B1g | 165.81 | 165.24 | 0.49 ± 0.04 | 0.14 | Zr 100% |
| 167.49 | B2g | 169.52 | 165.45 | 3.52 ± 0.09 | 1.01 | Zr 99% |
| 172.50 | Ag | 173.74 | 171.23 | 2.16 ± 0.06 | 0.61 | Zr 98% |
| 174.30 | B2u | 175.60 | 172.95 | 2.28 ± 0.08 | 0.63 | Zr 99% |
| 184.47 | B1g | 186.26 | 182.64 | 3.12 ± 0.10 | 0.82 | Zr 100% |
| 191.09 | B3u | 192.58 | 189.58 | 2.59 ± 0.08 | 0.65 | Zr 99% |
| 200.54 | B3u | 202.45 | 198.62 | 3.29 ± 0.08 | 0.79 | Zr 100% |
| 204.85 | Ag | 206.61 | 203.08 | 3.04 ± 0.08 | 0.72 | Zr 99% |

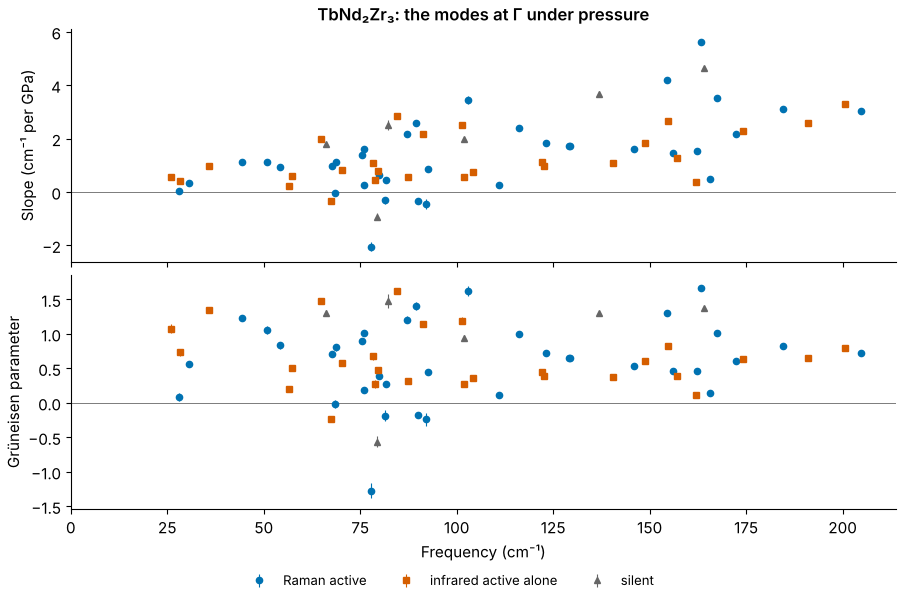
The slope with pressure (top) and the Grüneisen parameter (bottom) of each mode at Γ of polymorph F1 of TbNd2Zr3. An error bar is half the difference between the slopes from squeezing and from stretching.

The error bars are numerical, and rounded up. They leave out the functional's own error, which is usually the larger, and all effects of temperature.

```
Our DFT code, r²SCAN+rVV10, the stress and forces of a strained cell: 24 atoms (Pbcm at rest), 8×7×2 k-points, 500 eV, 8 s (median of 12 runs) on one NVIDIA H100 GPU
Our DFT code, r²SCAN+rVV10, the forces in the squeezed cell: 24 atoms (Pbcm at rest), 7×7×2 k-points, 500 eV, 6 s (median of 25 runs) on one NVIDIA H100 GPU
Our DFT code, r²SCAN+rVV10, the forces in the stretched cell: 24 atoms (Pbcm at rest), 7×7×2 k-points, 500 eV, 6 s (median of 25 runs) on one NVIDIA H100 GPU
```
